# The orderings of LuTiFeIrPt on framework F2

LuTiFeIrPt is treated as an alloy, with no charges. This lists ways in which its elements can be arranged on one framework, each relaxed, atoms and cell together. These energies come from a learned interatomic potential, not from DFT, and are for static structures at zero pressure.

Framework F2 was taken from state S50. In its cell of 40 atoms, Fe, Ir and Pt share sites, which gives 9465511770 arrangements. With the shared sites taken as alike it has space group P-3m1, and 16 symmetry operations map the cell on itself. 1494 distinct ones were relaxed. A lattice cluster expansion proposed most of them, by importance sampling, but every energy is the potential's own.

The mean cell, in Å and degrees: a 9.257, b 9.270, c 9.915, α 105.5, β 74.5, γ 64.7
Its other atoms, in fractional coordinates:
Lu 0.154 0.486 0.084
Lu 0.848 0.513 0.913
Lu 0.155 0.485 0.583
Lu 0.849 0.510 0.411
Lu 0.655 0.985 0.579
Lu 0.346 0.012 0.417
Lu 0.655 0.986 0.080
Lu 0.346 0.013 0.919
Ti 0.588 0.585 0.246
Ti 0.414 0.412 0.749
Ti 0.588 0.586 0.747
Ti 0.414 0.413 0.250
Ti 0.086 0.087 0.750
Ti 0.914 0.912 0.248
Ti 0.087 0.085 0.250
Ti 0.914 0.911 0.746
The shared sites:
1 0.757 0.244 0.748
2 0.743 0.252 0.003
3 0.028 0.692 0.917
4 0.973 0.307 0.077
5 0.501 0.498 0.992
6 0.528 0.192 0.911
7 0.999 0.999 0.993
8 0.246 0.757 0.005
9 0.252 0.248 0.753
10 0.478 0.805 0.086
11 0.255 0.742 0.748
12 0.751 0.749 0.742
13 0.256 0.739 0.249
14 0.249 0.757 0.504
15 0.528 0.192 0.413
16 0.476 0.803 0.586
17 0.002 0.999 0.493
18 0.026 0.692 0.422
19 0.501 0.500 0.493
20 0.744 0.254 0.503
21 0.750 0.750 0.243
22 0.972 0.308 0.579
23 0.755 0.246 0.248
24 0.251 0.248 0.252

Each line gives the elements on the shared sites in that order, the space group before relaxing if it isn't P1, the number of arrangements that symmetry makes the same as this one, the relaxed volume in Å³/atom, and the energy in meV per atom above the lowest state of LuTiFeIrPt that the search found. These are the 100 lowest of the 1494, in no order.

Fe Fe Pt Ir Ir Ir Ir Fe Ir Pt Fe Pt Fe Ir Pt Pt Fe Pt Fe Ir Pt Pt Fe Ir, P-1, ×8, 16.23, +9.5
Ir Fe Ir Pt Fe Pt Ir Fe Pt Pt Fe Ir Ir Fe Pt Ir Fe Pt Ir Fe Pt Pt Fe Ir, P-1, ×8, 16.22, +11.3
Fe Ir Pt Ir Fe Pt Fe Fe Ir Pt Ir Pt Ir Fe Ir Pt Fe Pt Fe Ir Pt Ir Fe Pt, ×16, 16.24, +12.4
Ir Fe Ir Pt Fe Ir Ir Fe Ir Pt Fe Pt Ir Fe Pt Pt Fe Pt Ir Fe Pt Pt Fe Ir, ×16, 16.22, +11.1
Ir Fe Ir Ir Fe Ir Fe Ir Ir Pt Fe Pt Fe Ir Pt Pt Fe Pt Fe Fe Pt Pt Ir Pt, ×16, 16.24, +12.4
Fe Fe Ir Ir Ir Pt Ir Fe Pt Pt Fe Ir Fe Ir Pt Pt Fe Pt Fe Ir Pt Pt Fe Ir, P-1, ×8, 16.23, +11.4
Fe Fe Pt Ir Ir Ir Ir Fe Pt Pt Fe Pt Fe Ir Pt Ir Fe Pt Fe Ir Pt Pt Fe Ir, ×16, 16.25, +12.2
Fe Ir Pt Pt Fe Pt Fe Fe Ir Pt Ir Ir Ir Fe Pt Ir Fe Pt Fe Ir Pt Ir Fe Pt, ×16, 16.22, +10.8
Ir Fe Pt Pt Fe Pt Ir Fe Pt Pt Fe Ir Ir Fe Pt Pt Fe Pt Ir Fe Ir Ir Fe Ir, ×16, 16.21, +10.1
Ir Fe Pt Pt Fe Ir Ir Fe Ir Pt Fe Ir Ir Fe Pt Pt Fe Pt Ir Fe Pt Ir Fe Pt, P-1, ×8, 16.22, +10.7
Fe Ir Pt Ir Fe Pt Fe Fe Ir Pt Ir Pt Ir Fe Ir Pt Fe Pt Fe Ir Ir Pt Fe Pt, P-1, ×8, 16.22, +9.8
Ir Fe Pt Pt Fe Ir Fe Ir Ir Pt Fe Ir Fe Ir Ir Pt Fe Pt Fe Fe Pt Pt Ir Pt, ×16, 16.22, +11.2
Ir Fe Pt Pt Fe Pt Fe Ir Pt Pt Fe Ir Fe Ir Ir Pt Fe Pt Fe Fe Ir Pt Ir Ir, ×16, 16.20, +10.3
Fe Fe Pt Pt Ir Pt Ir Fe Ir Pt Fe Ir Fe Ir Ir Pt Fe Ir Fe Ir Pt Pt Fe Pt, ×8, 16.23, +11.7
Fe Fe Pt Pt Ir Pt Ir Fe Ir Pt Fe Pt Fe Ir Ir Pt Fe Pt Fe Ir Pt Ir Fe Ir, P-1, ×8, 16.23, +10.6
Fe Fe Ir Pt Ir Pt Ir Fe Pt Pt Fe Ir Fe Ir Ir Pt Fe Ir Fe Ir Pt Pt Fe Pt, ×16, 16.24, +12.3
Fe Ir Ir Pt Fe Pt Fe Fe Ir Pt Ir Pt Ir Fe Pt Pt Fe Pt Fe Ir Pt Ir Fe Ir, ×16, 16.22, +11.0
Fe Fe Pt Ir Ir Pt Fe Fe Pt Pt Ir Pt Fe Fe Ir Pt Ir Pt Fe Fe Pt Ir Ir Ir, ×16, 16.24, +12.4
Fe Ir Ir Pt Fe Pt Fe Fe Pt Ir Ir Ir Ir Fe Pt Pt Fe Pt Fe Ir Ir Pt Fe Pt, P-1, ×8, 16.22, +10.3
Ir Fe Pt Pt Fe Pt Ir Fe Pt Pt Fe Ir Ir Fe Pt Ir Fe Pt Ir Fe Pt Ir Fe Ir, ×16, 16.22, +11.0
Ir Fe Ir Pt Fe Pt Ir Fe Ir Pt Fe Pt Ir Fe Ir Pt Fe Pt Ir Fe Pt Pt Fe Ir, ×16, 16.22, +10.9
Fe Ir Pt Pt Fe Pt Fe Ir Ir Pt Fe Ir Fe Fe Ir Ir Ir Pt Ir Fe Pt Pt Fe Pt, ×16, 16.23, +11.3
Fe Ir Pt Ir Fe Pt Fe Ir Pt Ir Fe Pt Fe Fe Pt Ir Ir Pt Ir Fe Ir Pt Fe Pt, ×16, 16.24, +11.8
Fe Fe Pt Ir Ir Pt Ir Fe Ir Pt Fe Pt Fe Ir Ir Pt Fe Pt Fe Ir Pt Pt Fe Ir, ×16, 16.23, +9.7
Fe Fe Ir Pt Ir Ir Ir Fe Pt Pt Fe Ir Fe Ir Pt Pt Fe Pt Fe Ir Pt Ir Fe Pt, ×16, 16.25, +11.6
Ir Fe Pt Pt Fe Ir Ir Fe Ir Pt Fe Pt Ir Fe Ir Pt Fe Pt Ir Fe Ir Pt Fe Pt, ×16, 16.22, +10.9
Fe Ir Pt Ir Fe Pt Fe Fe Ir Pt Ir Ir Ir Fe Pt Pt Fe Pt Fe Ir Pt Ir Fe Pt, ×16, 16.22, +11.2
Fe Fe Pt Pt Ir Ir Ir Fe Ir Pt Fe Ir Fe Ir Pt Pt Fe Pt Fe Ir Pt Ir Fe Pt, C2, ×8, 16.23, +10.1
Ir Fe Pt Pt Fe Pt Fe Ir Ir Ir Fe Pt Fe Ir Pt Pt Fe Pt Fe Fe Pt Ir Ir Ir, ×16, 16.22, +10.9
Fe Fe Pt Pt Ir Pt Fe Fe Pt Ir Ir Ir Fe Fe Ir Pt Ir Pt Fe Fe Ir Pt Ir Pt, ×16, 16.22, +10.9
Fe Ir Pt Ir Fe Pt Fe Fe Ir Pt Ir Pt Ir Fe Pt Pt Fe Pt Fe Ir Ir Pt Fe Ir, ×16, 16.20, +9.5
Fe Ir Pt Pt Fe Pt Fe Ir Ir Pt Fe Pt Fe Fe Ir Ir Ir Pt Ir Fe Pt Pt Fe Ir, ×16, 16.23, +10.9
Fe Ir Pt Pt Fe Pt Fe Ir Ir Ir Fe Ir Fe Fe Ir Pt Ir Pt Ir Fe Pt Pt Fe Pt, C2, ×8, 16.23, +11.7
Fe Ir Pt Ir Fe Pt Fe Fe Pt Pt Ir Ir Ir Fe Pt Pt Fe Pt Fe Ir Ir Ir Fe Pt, ×8, 16.22, +11.7
Fe Ir Ir Ir Fe Pt Fe Fe Ir Pt Ir Ir Ir Fe Pt Pt Fe Pt Fe Ir Pt Pt Fe Pt, ×16, 16.22, +11.1
Fe Fe Pt Ir Ir Pt Ir Fe Ir Pt Fe Ir Fe Ir Ir Pt Fe Pt Fe Ir Pt Pt Fe Pt, C2, ×8, 16.23, +11.4
Fe Fe Pt Ir Ir Ir Ir Fe Ir Pt Fe Pt Fe Ir Ir Pt Fe Pt Fe Ir Pt Pt Fe Pt, ×16, 16.25, +11.2
Fe Ir Pt Ir Fe Pt Fe Ir Ir Pt Fe Ir Fe Fe Pt Pt Ir Pt Ir Fe Pt Pt Fe Ir, ×16, 16.21, +10.5
Fe Ir Pt Pt Fe Pt Fe Fe Pt Pt Ir Ir Ir Fe Ir Pt Fe Pt Fe Ir Pt Ir Fe Ir, ×16, 16.22, +11.3
Fe Ir Pt Ir Fe Pt Fe Fe Ir Pt Ir Pt Ir Fe Pt Pt Fe Pt Fe Ir Pt Ir Fe Ir, ×8, 16.22, +10.4
Fe Fe Pt Pt Ir Pt Ir Fe Ir Pt Fe Ir Fe Ir Pt Pt Fe Pt Fe Ir Ir Pt Fe Ir, P2/c, ×2, 16.20, +10.5
Ir Fe Pt Pt Fe Pt Ir Fe Ir Pt Fe Pt Ir Fe Ir Pt Fe Pt Ir Fe Pt Ir Fe Ir, ×16, 16.23, +10.2
Ir Fe Pt Pt Fe Pt Ir Fe Ir Ir Fe Pt Ir Fe Pt Pt Fe Pt Ir Fe Pt Ir Fe Ir, ×16, 16.22, +10.9
Ir Fe Ir Pt Fe Ir Ir Fe Ir Pt Fe Pt Ir Fe Pt Pt Fe Pt Ir Fe Ir Pt Fe Pt, ×16, 16.22, +11.0
Fe Fe Pt Ir Ir Pt Ir Fe Pt Pt Fe Ir Fe Ir Pt Ir Fe Pt Fe Ir Ir Pt Fe Pt, ×16, 16.23, +11.0
Fe Ir Pt Pt Fe Ir Fe Fe Ir Pt Ir Ir Ir Fe Pt Pt Fe Pt Fe Ir Pt Ir Fe Pt, P-1, ×8, 16.22, +10.5
Fe Fe Pt Ir Ir Pt Fe Fe Pt Pt Ir Pt Fe Fe Ir Ir Ir Pt Fe Fe Ir Pt Ir Pt, ×16, 16.23, +12.4
Fe Ir Ir Pt Fe Pt Fe Ir Ir Pt Fe Pt Fe Fe Pt Pt Ir Pt Ir Fe Pt Ir Fe Ir, ×16, 16.23, +10.4
Ir Fe Pt Pt Fe Ir Ir Fe Ir Pt Fe Ir Ir Fe Pt Pt Fe Pt Ir Fe Pt Pt Fe Ir, ×16, 16.21, +9.6
Ir Fe Ir Pt Fe Pt Ir Fe Ir Pt Fe Ir Ir Fe Pt Pt Fe Pt Ir Fe Pt Ir Fe Pt, ×16, 16.22, +10.9
Fe Fe Pt Pt Ir Ir Fe Fe Ir Pt Ir Pt Fe Fe Pt Ir Ir Pt Fe Fe Ir Pt Ir Pt, ×16, 16.22, +11.1
Ir Fe Pt Pt Fe Ir Ir Fe Pt Pt Fe Ir Ir Fe Pt Pt Fe Ir Ir Fe Pt Pt Fe Ir, ×8, 16.22, +10.4
Fe Ir Pt Ir Fe Pt Fe Ir Pt Ir Fe Pt Fe Fe Ir Pt Ir Pt Ir Fe Ir Pt Fe Pt, ×16, 16.25, +11.9
Fe Fe Pt Pt Ir Pt Ir Fe Pt Pt Fe Ir Fe Ir Ir Pt Fe Ir Fe Ir Pt Pt Fe Ir, ×16, 16.23, +10.7
Ir Fe Pt Pt Fe Pt Ir Fe Ir Pt Fe Ir Ir Fe Pt Pt Fe Ir Ir Fe Ir Pt Fe Pt, ×16, 16.21, +10.2
Fe Ir Pt Pt Fe Ir Fe Fe Pt Pt Ir Pt Ir Fe Pt Pt Fe Pt Fe Ir Ir Ir Fe Ir, P-1, ×8, 16.22, +11.3
Fe Fe Pt Ir Ir Ir Ir Fe Pt Pt Fe Ir Fe Ir Pt Pt Fe Pt Fe Ir Pt Pt Fe Ir, ×16, 16.23, +10.6
Fe Fe Pt Ir Ir Pt Ir Fe Pt Pt Fe Pt Fe Ir Pt Pt Fe Pt Fe Ir Ir Ir Fe Ir, ×16, 16.23, +11.0
Fe Ir Pt Pt Fe Ir Fe Fe Pt Pt Ir Ir Ir Fe Pt Ir Fe Pt Fe Ir Pt Ir Fe Pt, ×16, 16.23, +12.2
Ir Fe Pt Pt Fe Pt Ir Fe Pt Pt Fe Pt Ir Fe Pt Pt Fe Ir Ir Fe Ir Ir Fe Ir, ×16, 16.22, +11.2
Fe Ir Pt Pt Fe Ir Fe Fe Ir Ir Ir Ir Ir Fe Pt Pt Fe Pt Fe Ir Pt Pt Fe Pt, ×16, 16.23, +11.2
Fe Ir Pt Ir Fe Pt Fe Fe Ir Pt Ir Pt Ir Fe Ir Pt Fe Pt Fe Ir Pt Pt Fe Ir, P-1, ×8, 16.22, +10.1
Fe Fe Pt Ir Ir Ir Ir Fe Ir Pt Fe Pt Fe Ir Pt Ir Fe Pt Fe Ir Pt Pt Fe Pt, ×16, 16.25, +11.4
Fe Fe Ir Ir Ir Ir Ir Fe Ir Pt Fe Pt Fe Ir Pt Pt Fe Pt Fe Ir Pt Pt Fe Pt, ×16, 16.25, +12.1
Fe Ir Pt Pt Fe Pt Fe Fe Pt Pt Ir Ir Ir Fe Pt Ir Fe Pt Fe Ir Pt Ir Fe Ir, ×16, 16.22, +10.8
Fe Fe Pt Ir Ir Pt Ir Fe Pt Pt Fe Pt Fe Ir Pt Ir Fe Pt Fe Ir Ir Pt Fe Ir, ×16, 16.23, +11.0
Fe Ir Pt Pt Fe Pt Fe Fe Ir Pt Ir Ir Ir Fe Pt Pt Fe Pt Fe Ir Ir Pt Fe Ir, C2/c, ×4, 16.19, +9.9
Fe Fe Pt Ir Ir Pt Ir Fe Ir Pt Fe Pt Fe Ir Pt Pt Fe Pt Fe Ir Pt Ir Fe Ir, ×16, 16.23, +9.9
Fe Fe Pt Ir Ir Pt Ir Fe Pt Pt Fe Pt Fe Ir Pt Pt Fe Ir Fe Ir Ir Pt Fe Ir, C2, ×8, 16.23, +10.5
Ir Fe Ir Ir Fe Pt Fe Ir Pt Pt Fe Pt Fe Ir Pt Ir Fe Pt Fe Fe Ir Pt Ir Pt, ×16, 16.24, +11.9
Fe Ir Pt Pt Fe Ir Fe Fe Pt Pt Ir Pt Ir Fe Pt Ir Fe Pt Fe Ir Ir Pt Fe Ir, ×16, 16.22, +11.7
Ir Fe Pt Pt Fe Pt Ir Fe Ir Ir Fe Pt Ir Fe Pt Pt Fe Ir Ir Fe Pt Pt Fe Ir, P-1, ×8, 16.22, +11.5
Fe Fe Pt Pt Ir Pt Fe Fe Ir Pt Ir Ir Fe Fe Pt Pt Ir Pt Fe Fe Ir Ir Ir Pt, ×16, 16.21, +10.3
Fe Ir Pt Pt Fe Pt Fe Fe Pt Ir Ir Ir Ir Fe Pt Pt Fe Ir Fe Ir Pt Pt Fe Ir, P-1, ×8, 16.22, +10.5
Ir Fe Pt Pt Fe Ir Ir Fe Ir Pt Fe Pt Ir Fe Pt Pt Fe Pt Ir Fe Ir Ir Fe Pt, P-1, ×8, 16.22, +11.7
Ir Fe Pt Pt Fe Pt Ir Fe Pt Pt Fe Ir Ir Fe Pt Pt Fe Ir Ir Fe Ir Ir Fe Pt, ×16, 16.22, +10.9
Fe Ir Pt Pt Fe Ir Fe Fe Ir Ir Ir Pt Ir Fe Pt Pt Fe Pt Fe Ir Pt Pt Fe Ir, ×16, 16.22, +11.0
Ir Fe Pt Pt Fe Pt Ir Fe Ir Pt Fe Ir Ir Fe Ir Pt Fe Pt Ir Fe Pt Pt Fe Ir, ×16, 16.20, +10.1
Fe Fe Pt Pt Ir Ir Ir Fe Ir Pt Fe Ir Fe Ir Pt Pt Fe Pt Fe Ir Pt Pt Fe Ir, ×16, 16.21, +9.6
Fe Fe Pt Pt Ir Pt Ir Fe Ir Pt Fe Ir Fe Ir Pt Ir Fe Pt Fe Ir Pt Ir Fe Pt, ×8, 16.23, +10.5
Fe Fe Ir Pt Ir Pt Fe Fe Pt Pt Ir Ir Fe Fe Ir Pt Ir Pt Fe Fe Pt Pt Ir Ir, ×8, 16.22, +11.7
Fe Ir Pt Ir Fe Pt Fe Fe Ir Pt Ir Ir Ir Fe Pt Pt Fe Pt Fe Ir Pt Pt Fe Ir, ×16, 16.21, +10.2
Fe Ir Pt Ir Fe Ir Fe Fe Pt Pt Ir Ir Ir Fe Pt Pt Fe Pt Fe Ir Ir Pt Fe Pt, P-1, ×8, 16.22, +12.0
Fe Fe Pt Pt Ir Pt Ir Fe Ir Pt Fe Ir Fe Ir Pt Pt Fe Ir Fe Ir Pt Ir Fe Pt, ×16, 16.23, +10.9
Fe Ir Pt Ir Fe Pt Fe Fe Pt Pt Ir Ir Ir Fe Pt Pt Fe Ir Fe Ir Pt Pt Fe Ir, ×16, 16.22, +11.1
Fe Fe Pt Ir Ir Ir Fe Fe Ir Pt Ir Pt Fe Fe Pt Pt Ir Pt Fe Fe Ir Pt Ir Pt, ×16, 16.22, +11.0
Fe Fe Ir Pt Ir Ir Ir Fe Pt Pt Fe Ir Fe Ir Pt Pt Fe Pt Fe Ir Pt Pt Fe Ir, ×16, 16.23, +10.8
Fe Fe Pt Pt Ir Pt Ir Fe Pt Ir Fe Ir Fe Ir Pt Pt Fe Pt Fe Ir Ir Ir Fe Pt, ×16, 16.23, +10.3
Fe Ir Ir Ir Fe Pt Fe Fe Pt Pt Ir Ir Ir Fe Pt Pt Fe Pt Fe Ir Pt Pt Fe Ir, ×16, 16.22, +11.6
Fe Ir Pt Pt Fe Pt Fe Fe Pt Pt Ir Pt Ir Fe Ir Pt Fe Pt Fe Ir Ir Ir Fe Ir, ×16, 16.22, +11.5
Ir Fe Pt Ir Fe Pt Fe Ir Ir Pt Fe Pt Fe Ir Ir Pt Fe Pt Fe Fe Pt Pt Ir Ir, P-1, ×8, 16.22, +10.4
Fe Ir Pt Pt Fe Pt Fe Fe Ir Pt Ir Pt Ir Fe Ir Pt Fe Pt Fe Ir Pt Ir Fe Ir, P-1, ×8, 16.22, +10.7
Fe Ir Ir Pt Fe Pt Fe Fe Pt Pt Ir Pt Ir Fe Ir Pt Fe Pt Fe Ir Ir Pt Fe Ir, ×16, 16.22, +11.2
Fe Fe Ir Ir Ir Pt Ir Fe Ir Pt Fe Pt Fe Ir Ir Pt Fe Pt Fe Ir Pt Pt Fe Pt, ×16, 16.25, +12.0
Ir Fe Pt Ir Fe Pt Ir Fe Ir Pt Fe Pt Ir Fe Pt Pt Fe Pt Ir Fe Pt Ir Fe Ir, ×16, 16.22, +10.2
Fe Fe Pt Pt Ir Pt Ir Fe Ir Pt Fe Ir Fe Ir Pt Pt Fe Pt Fe Ir Ir Ir Fe Pt, ×16, 16.21, +10.4
Fe Fe Pt Pt Ir Pt Ir Fe Ir Pt Fe Pt Fe Ir Pt Ir Fe Pt Fe Ir Ir Pt Fe Ir, ×16, 16.22, +10.1
Fe Fe Pt Pt Ir Pt Ir Fe Ir Ir Fe Pt Fe Ir Pt Ir Fe Pt Fe Ir Pt Pt Fe Ir, ×16, 16.23, +11.4
Fe Ir Pt Ir Fe Pt Fe Ir Ir Pt Fe Pt Fe Fe Pt Pt Ir Ir Ir Fe Pt Pt Fe Ir, ×16, 16.23, +11.1
Ir Fe Pt Pt Fe Ir Ir Fe Ir Pt Fe Ir Ir Fe Ir Pt Fe Pt Ir Fe Pt Pt Fe Pt, ×16, 16.22, +11.1

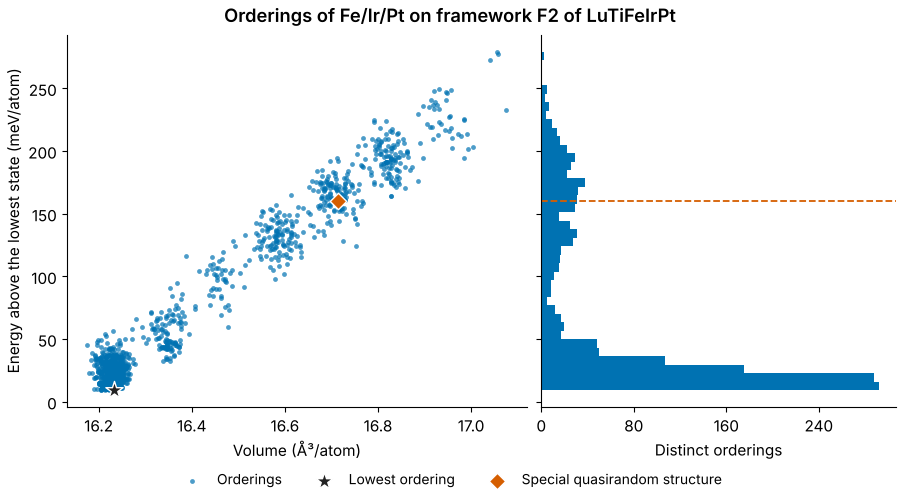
A sample of 1,494 orderings of Fe/Ir/Pt in the 40-atom cell of framework F2, weighted towards low energies, lies from +9.5 to +279.4 meV/atom once relaxed. The special quasirandom structure lies at +160.5.
